# The electronic properties of each polymorph of KLuBr4

The nominal charges in KLuBr4 are K +1, Lu +3 and Br -1. A search with a learned interatomic potential found its low states, of which a few were chosen to stand for the rest. The states were relaxed in DFT (VASP 6.6.1, r²SCAN+rVV10, PAW, a cutoff of 600 eV, no spin-orbit coupling and no U), keeping their symmetry. They were picked by the potential's energies, as the lowest states of the close polymorphs and of some unlike ones, so some low states are left out. The relaxations used a coarser k-mesh than the final energies and bands. A structure is given by its space group, its conventional cell in Å and degrees, and one atom of each site, with its Wyckoff position and fractional coordinates. Wave vectors and meshes refer to the primitive cell that was calculated, which isn't always the one printed. An atom's neighbours are those within 1.2 times the distance of its nearest, with each distance scaled by the two atoms' covalent radii, and any within the sum of those radii.

The states, with their space group (at a looser tolerance than in the listed structures), their energy in meV per atom above the lowest in DFT and in the learned potential, their volume in Å³/atom, and their r²SCAN+rVV10 gap in eV:
S5 (an ordered state), P-1: 0.0, +0.6, 33.16, 4.65 (7.02 in the hybrid)
S1 (an ordered state), P-1: +0.1, 0.0, 33.41, 4.67 (7.02 in the hybrid)
S4 (an ordered state), P-1: +0.5, +0.5, 33.35, 4.65 (7.01 in the hybrid)
S2 (an ordered state), P21/c: +0.8, +0.1, 33.69, 4.70 (7.07 in the hybrid)
S3 (an ordered state), P-1: +1.0, +0.3, 33.29, 4.69 (7.05 in the hybrid)
S6 (an ordered state), P21/c: +1.6, +2.8, 33.87, 4.63 (6.98 in the hybrid)
S7 (an ordered state), P21/c: +5.9, +5.7, 34.35, 4.62 (6.99 in the hybrid)
S8 (an ordered state), P-1: +6.2, +6.7, 33.22, 4.60 (6.97 in the hybrid)
S12 (an ordered state), P21/c: +9.5, +8.8, 33.08, 4.69 (7.04 in the hybrid)
S39 (an ordered state), P1: +13.3, +12.6, 33.72, 4.48 (6.86 in the hybrid)
S67 (an ordered state), P2/m: +13.4, +14.5, 32.76, 3.97 (6.29 in the hybrid)
S49 (an ordered state), P1: +13.8, +13.5, 33.63, 4.52 (6.88 in the hybrid)
S11 (an ordered state), Pbcn: +13.9, +8.5, 36.14, 4.93 (7.49 in the hybrid)
S106 (an ordered state), P1: +15.2, +16.2, 33.12, 4.53 (6.87 in the hybrid)
S145 (an ordered state of polymorph S147), P1: +20.4, +17.3, 34.92, 4.71 (7.07 in the hybrid)
S147 (an ordered state), P1: +20.6, +17.4, 35.16, 4.73 (7.23 in the hybrid)
S201 (an ordered state), P21/c: +22.4, +19.6, 34.36, 4.72 (7.15 in the hybrid)
S286 (an ordered state), P-1: +24.6, +22.3, 34.14, 4.80 (7.21 in the hybrid)
S338 (an ordered state), P-1: +27.5, +23.9, 36.30, 4.72 (7.27 in the hybrid)
The hybrid's share of exact exchange is 1/ε∞. For S12, S49, S67, S145, S1, S3, S4, S6, S7 and S8 it was taken from another low structure's ε∞. Any other ordering takes its framework's.

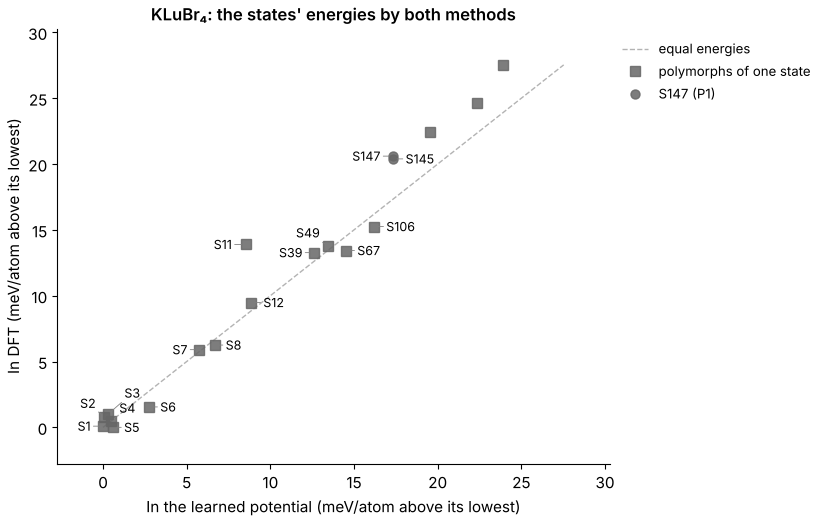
The static energies of the 19 states relaxed in r²SCAN+rVV10 against the learned potential's, by polymorph. DFT puts S5 lowest, and the potential's lowest of these, S1, 0.1 meV/atom above it. After a common shift the two differ by 1.8 meV/atom, as a root mean square.

## Each polymorph's properties

The polymorphs' properties are for static structures, with no thermal expansion and no shift of the gap by vibrations.

Polymorph S5, which is taken as one ordered structure:
volume: 33.16 Å³/atom
r²SCAN+rVV10 gap: 4.654 eV
r²SCAN+rVV10 direct gap: 4.793 eV
gap in the hybrid: 7.018 eV
mean inverse hole mass: 0.64 per electron mass
mean inverse electron mass: 0.42 per electron mass
framework's ε∞: 3.07

Polymorph S1, which is taken as one ordered structure:
volume: 33.41 Å³/atom
r²SCAN+rVV10 gap: 4.669 eV
r²SCAN+rVV10 direct gap: 4.762 eV
gap in the hybrid: 7.025 eV
mean inverse hole mass: 0.45 per electron mass
mean inverse electron mass: 0.35 per electron mass

Polymorph S4, which is taken as one ordered structure:
volume: 33.35 Å³/atom
r²SCAN+rVV10 gap: 4.646 eV
r²SCAN+rVV10 direct gap: 4.764 eV
gap in the hybrid: 7.009 eV
mean inverse hole mass: 0.60 per electron mass
mean inverse electron mass: 0.24 per electron mass

Polymorph S2, which is taken as one ordered structure:
volume: 33.69 Å³/atom
r²SCAN+rVV10 gap: 4.695 eV
r²SCAN+rVV10 direct gap: 4.889 eV
gap in the hybrid: 7.073 eV
mean inverse hole mass: 0.69 per electron mass
mean inverse electron mass: 0.28 per electron mass
framework's ε∞: 3.03

Polymorph S3, which is taken as one ordered structure:
volume: 33.29 Å³/atom
r²SCAN+rVV10 gap: 4.686 eV
r²SCAN+rVV10 direct gap: 4.810 eV
gap in the hybrid: 7.048 eV
mean inverse hole mass: 0.32 per electron mass
mean inverse electron mass: 0.25 per electron mass

Polymorph S6, which is taken as one ordered structure:
volume: 33.87 Å³/atom
r²SCAN+rVV10 gap: 4.629 eV
r²SCAN+rVV10 direct gap: 4.668 eV
gap in the hybrid: 6.984 eV
mean inverse hole mass: 0.33 per electron mass
mean inverse electron mass: 0.60 per electron mass

Polymorph S7, which is taken as one ordered structure:
volume: 34.35 Å³/atom
r²SCAN+rVV10 gap: 4.617 eV
r²SCAN+rVV10 direct gap: 4.655 eV
gap in the hybrid: 6.986 eV
mean inverse hole mass: 0.24 per electron mass
mean inverse electron mass: 0.47 per electron mass

Polymorph S8, which is taken as one ordered structure:
volume: 33.22 Å³/atom
r²SCAN+rVV10 gap: 4.605 eV
r²SCAN+rVV10 direct gap: 4.668 eV
gap in the hybrid: 6.967 eV
mean inverse hole mass: 0.58 per electron mass
mean inverse electron mass: 0.35 per electron mass

Polymorph S12, which is taken as one ordered structure:
volume: 33.08 Å³/atom
r²SCAN+rVV10 gap: 4.691 eV
r²SCAN+rVV10 direct gap: 4.775 eV
gap in the hybrid: 7.042 eV
mean inverse hole mass: 0.55 per electron mass
mean inverse electron mass: 0.28 per electron mass

Polymorph S39, which is taken as one ordered structure:
volume: 33.72 Å³/atom
r²SCAN+rVV10 gap: 4.478 eV
r²SCAN+rVV10 direct gap: 4.507 eV
gap in the hybrid: 6.864 eV
mean inverse hole mass: 0.33 per electron mass
mean inverse electron mass: 0.27 per electron mass
framework's ε∞: 3.03

Polymorph S67, which is taken as one ordered structure:
volume: 32.76 Å³/atom
r²SCAN+rVV10 gap: 3.972 eV
r²SCAN+rVV10 direct gap: 3.979 eV
gap in the hybrid: 6.290 eV
mean inverse hole mass: 0.51 per electron mass
mean inverse electron mass: 1.22 per electron mass

Polymorph S49, which is taken as one ordered structure:
volume: 33.63 Å³/atom
r²SCAN+rVV10 gap: 4.524 eV
r²SCAN+rVV10 direct gap: 4.548 eV
gap in the hybrid: 6.884 eV
mean inverse hole mass: -0.01 per electron mass (negative, so the band's curvature isn't resolved)
mean inverse electron mass: 0.30 per electron mass

Polymorph S11, which is taken as one ordered structure:
volume: 36.14 Å³/atom
r²SCAN+rVV10 gap: 4.927 eV
r²SCAN+rVV10 direct gap: 4.992 eV
gap in the hybrid: 7.491 eV
mean inverse hole mass: 0.26 per electron mass
mean inverse electron mass: 0.08 per electron mass
framework's ε∞: 2.83

Polymorph S106, which is taken as one ordered structure:
volume: 33.12 Å³/atom
r²SCAN+rVV10 gap: 4.535 eV
r²SCAN+rVV10 direct gap: 4.664 eV
gap in the hybrid: 6.875 eV
mean inverse hole mass: 0.60 per electron mass
mean inverse electron mass: 0.56 per electron mass
framework's ε∞: 3.09

Polymorph S147 at 100 K, from its state S145 alone, its lowest in free energy:
volume: 34.92 Å³/atom
r²SCAN+rVV10 gap: 4.712 eV
r²SCAN+rVV10 direct gap: 4.734 eV
gap in the hybrid: 7.071 eV
mean inverse hole mass: 0.05 per electron mass
mean inverse electron mass: 0.30 per electron mass

Polymorph S147 at 200 K, from its state S147 alone, its lowest in free energy:
volume: 35.16 Å³/atom
r²SCAN+rVV10 gap: 4.733 eV
r²SCAN+rVV10 direct gap: 4.743 eV
gap in the hybrid: 7.234 eV
mean inverse hole mass: 0.01 per electron mass
mean inverse electron mass: 0.23 per electron mass
framework's ε∞: 2.91

Polymorph S147 at 300 K, from its state S147 alone, its lowest in free energy:
volume: 35.16 Å³/atom
r²SCAN+rVV10 gap: 4.733 eV
r²SCAN+rVV10 direct gap: 4.743 eV
gap in the hybrid: 7.234 eV
mean inverse hole mass: 0.01 per electron mass
mean inverse electron mass: 0.23 per electron mass
framework's ε∞: 2.91

Polymorph S147 at 450 K, from its state S147 alone, its lowest in free energy:
volume: 35.16 Å³/atom
r²SCAN+rVV10 gap: 4.733 eV
r²SCAN+rVV10 direct gap: 4.743 eV
gap in the hybrid: 7.234 eV
mean inverse hole mass: 0.01 per electron mass
mean inverse electron mass: 0.23 per electron mass
framework's ε∞: 2.91

Polymorph S147 at 600 K, from its state S147 alone, its lowest in free energy:
volume: 35.16 Å³/atom
r²SCAN+rVV10 gap: 4.733 eV
r²SCAN+rVV10 direct gap: 4.743 eV
gap in the hybrid: 7.234 eV
mean inverse hole mass: 0.01 per electron mass
mean inverse electron mass: 0.23 per electron mass
framework's ε∞: 2.91

Polymorph S147 at 750 K, from its state S147 alone, its lowest in free energy:
volume: 35.16 Å³/atom
r²SCAN+rVV10 gap: 4.733 eV
r²SCAN+rVV10 direct gap: 4.743 eV
gap in the hybrid: 7.234 eV
mean inverse hole mass: 0.01 per electron mass
mean inverse electron mass: 0.23 per electron mass
framework's ε∞: 2.91

Polymorph S147 at 900 K, from its state S147 alone, its lowest in free energy:
volume: 35.16 Å³/atom
r²SCAN+rVV10 gap: 4.733 eV
r²SCAN+rVV10 direct gap: 4.743 eV
gap in the hybrid: 7.234 eV
mean inverse hole mass: 0.01 per electron mass
mean inverse electron mass: 0.23 per electron mass
framework's ε∞: 2.91

Polymorph S147 at 1050 K, from its state S147 alone, its lowest in free energy:
volume: 35.16 Å³/atom
r²SCAN+rVV10 gap: 4.733 eV
r²SCAN+rVV10 direct gap: 4.743 eV
gap in the hybrid: 7.234 eV
mean inverse hole mass: 0.01 per electron mass
mean inverse electron mass: 0.23 per electron mass
framework's ε∞: 2.91

Polymorph S147 at 1200 K, from its state S147 alone, its lowest in free energy:
volume: 35.16 Å³/atom
r²SCAN+rVV10 gap: 4.733 eV
r²SCAN+rVV10 direct gap: 4.743 eV
gap in the hybrid: 7.234 eV
mean inverse hole mass: 0.01 per electron mass
mean inverse electron mass: 0.23 per electron mass
framework's ε∞: 2.91

Polymorph S147 at 1500 K, from its state S147 alone, its lowest in free energy:
volume: 35.16 Å³/atom
r²SCAN+rVV10 gap: 4.733 eV
r²SCAN+rVV10 direct gap: 4.743 eV
gap in the hybrid: 7.234 eV
mean inverse hole mass: 0.01 per electron mass
mean inverse electron mass: 0.23 per electron mass
framework's ε∞: 2.91

Polymorph S147 at 1800 K, from its state S147 alone, its lowest in free energy:
volume: 35.16 Å³/atom
r²SCAN+rVV10 gap: 4.733 eV
r²SCAN+rVV10 direct gap: 4.743 eV
gap in the hybrid: 7.234 eV
mean inverse hole mass: 0.01 per electron mass
mean inverse electron mass: 0.23 per electron mass
framework's ε∞: 2.91

Polymorph S201, which is taken as one ordered structure:
volume: 34.36 Å³/atom
r²SCAN+rVV10 gap: 4.718 eV
r²SCAN+rVV10 direct gap: 4.741 eV
gap in the hybrid: 7.153 eV
mean inverse hole mass: 0.32 per electron mass
mean inverse electron mass: 0.29 per electron mass
framework's ε∞: 2.98

Polymorph S286, which is taken as one ordered structure:
volume: 34.14 Å³/atom
r²SCAN+rVV10 gap: 4.796 eV
r²SCAN+rVV10 direct gap: 4.854 eV
gap in the hybrid: 7.214 eV
mean inverse hole mass: 0.25 per electron mass
mean inverse electron mass: 0.32 per electron mass
framework's ε∞: 2.99

Polymorph S338, which is taken as one ordered structure:
volume: 36.30 Å³/atom
r²SCAN+rVV10 gap: 4.719 eV
r²SCAN+rVV10 direct gap: 4.819 eV
gap in the hybrid: 7.274 eV
mean inverse hole mass: -0.14 per electron mass (negative, so the band's curvature isn't resolved)
mean inverse electron mass: 0.45 per electron mass
framework's ε∞: 2.83

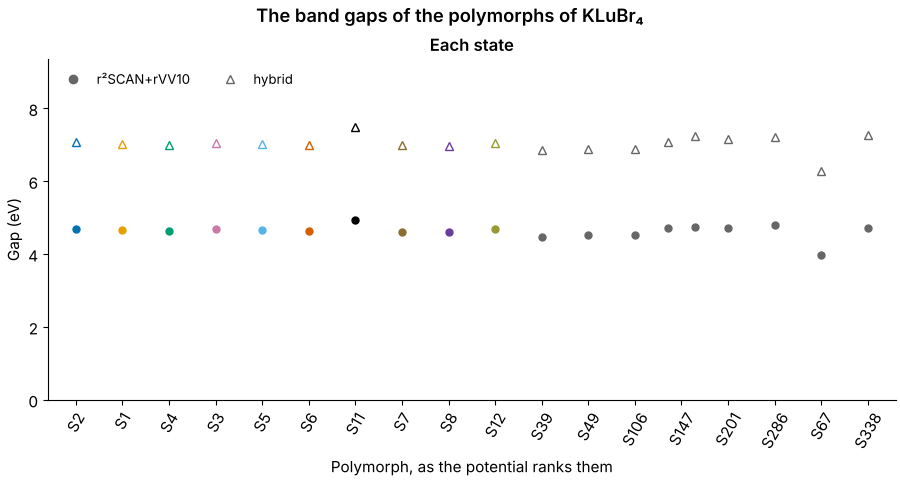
The gaps of each polymorph's states that have DFT, with the hybrid's as triangles; in r²SCAN+rVV10 S2 has 4.70 eV.

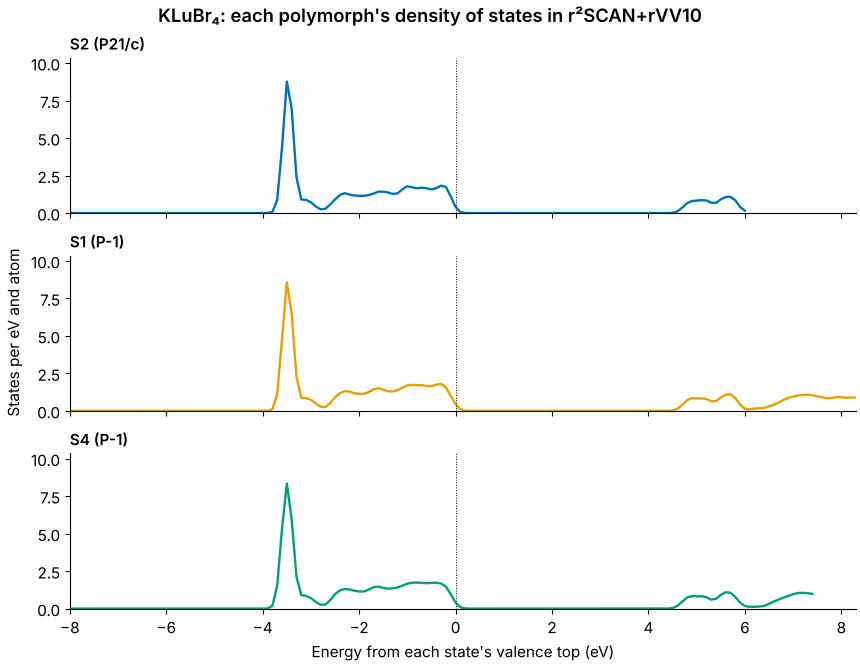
The density of states of S2, S1 and S4, the lowest 3 polymorphs in the potential at 300 K that have DFT. Each state's valence top is put at 0, and each is smeared by 0.1 eV.
